# Absorption with the atoms in motion: Sn2B2OF8, polymorph S4

The nominal charges in Sn2B2OF8 are Sn +2, B +3, O -2 and F -1.

## Absorption with the atoms in motion, of Sn2B2OF8 in polymorph S4

Structure: S8 (P1), 26 atoms

Displacing a supercell's atoms lets light drive transitions that the static crystal forbids, by momentum or by symmetry, and it shifts and smears the allowed ones. So the independent-particle spectrum of the main supercell of 130 atoms, from the calculation of the gap against temperature, is compared at rest and as displaced for 300 K. Each is VASP's, in r²SCAN+rVV10 at the held density, on a 3×2×2 mesh of 6 distinct wave vectors, with Gaussians of 0.1 eV. It is used up to 8.73 eV, within which the empty bands cover every transition. The density comes from one wave vector and the mesh need not have the crystal's symmetry, so directions that should be alike can differ a little.

### At rest

The least gap on the mesh is 4.7305 eV. VASP printed these diagonal components:

```
  frequency dependent IMAGINARY DIELECTRIC FUNCTION (independent particle, no local field effects) density-density
     E(ev)      X         Y         Z
    3.500000    0.000000    0.000000    0.000000
    3.600000    0.000000    0.000000    0.000000
    3.700000    0.000000    0.000000    0.000000
    3.800000    0.000000    0.000000    0.000000
    3.900000    0.000000    0.000000    0.000000
    4.000000    0.000000    0.000000    0.000000
    4.100000    0.000000    0.000000    0.000000
    4.200000    0.000000    0.000000    0.000000
    4.300000    0.000000    0.000000    0.000000
    4.400000    0.000000    0.000000    0.000000
    4.500000    0.000000    0.000002    0.000013
    4.600000    0.000225    0.000536    0.004653
    4.700000    0.017194    0.028415    0.273136
    4.800000    0.247780    0.297408    3.127102
    4.900000    0.811289    0.783368    8.273137
    5.000000    0.961628    0.588757    6.530950
    5.100000    0.864570    0.329248    4.613565
    5.200000    0.845733    0.320056    5.163785
    5.300000    1.190319    0.363686    5.237315
    5.400000    1.357912    0.374640    4.210105
    5.500000    1.546764    0.327476    3.534568
    5.600000    2.647516    0.410929    3.055004
    5.700000    3.749454    0.779731    4.781158
    5.800000    4.058827    1.201100    5.373198
    5.900000    4.022458    1.329252    2.882896
    6.000000    3.828005    1.497171    1.402968
    6.100000    4.345429    2.090679    2.065272
    6.200000    4.091235    2.479359    2.424739
    6.300000    3.906646    3.080380    2.023368
    6.400000    2.927236    2.921262    1.303733
    6.500000    3.004491    2.517487    1.163330
    6.600000    3.290546    2.234159    1.021628
    6.700000    3.332086    2.032960    1.004504
    6.800000    3.048072    3.535224    1.205790
    6.900000    3.333701    5.881623    1.463272
    7.000000    2.722631    6.254349    1.371960
    7.100000    2.224756    5.941023    1.174132
    7.200000    2.645165    5.230780    1.138549
    7.300000    2.738962    4.690522    1.132660
    7.400000    2.387813    4.824287    1.250787
    7.500000    2.106050    4.580658    1.327330
    7.600000    2.037182    4.208473    1.430699
    7.700000    2.037260    4.613145    1.451502
    7.800000    1.743760    4.142838    1.386318
    7.900000    1.614094    2.802494    1.355620
    8.000000    1.622603    2.128626    1.267466
    8.100000    2.125548    1.892449    1.455119
    8.200000    2.780471    2.168143    1.589560
    8.300000    3.091544    2.424579    1.686212
    8.400000    2.785106    2.219924    1.781806
    8.500000    2.388203    2.045205    1.709573
    8.600000    2.232103    1.857169    1.687463
    8.700000    2.169372    1.932122    1.754829
```

### At 300 K, pattern 1, forward

The least gap on the mesh is 4.0962 eV. VASP printed these diagonal components:

```
  frequency dependent IMAGINARY DIELECTRIC FUNCTION (independent particle, no local field effects) density-density
     E(ev)      X         Y         Z
    3.500000    0.000000    0.000000    0.000000
    3.600000    0.000000    0.000000    0.000000
    3.700000    0.000000    0.000000    0.000000
    3.800000    0.000001    0.000002    0.000010
    3.900000    0.000111    0.000293    0.001911
    4.000000    0.004678    0.010137    0.067711
    4.100000    0.046860    0.088908    0.586180
    4.200000    0.149720    0.222311    1.379317
    4.300000    0.210746    0.188097    1.062336
    4.400000    0.216198    0.147757    0.832397
    4.500000    0.295272    0.199856    1.285657
    4.600000    0.407807    0.239351    1.602392
    4.700000    0.481268    0.284680    2.107200
    4.800000    0.497878    0.301385    2.926995
    4.900000    0.587026    0.267961    3.350275
    5.000000    0.808348    0.301385    4.208323
    5.100000    1.114247    0.380283    5.916175
    5.200000    1.302216    0.405640    5.448838
    5.300000    1.224982    0.467550    4.339548
    5.400000    1.365388    0.601305    4.258593
    5.500000    1.815486    0.781055    4.083355
    5.600000    2.520949    0.916812    3.499927
    5.700000    3.181891    1.134877    3.038772
    5.800000    3.446676    1.376048    2.609609
    5.900000    3.414465    1.690108    2.333696
    6.000000    3.386473    2.055270    2.179889
    6.100000    3.459554    2.481539    1.972005
    6.200000    3.827127    2.945268    1.925638
    6.300000    3.987550    2.904842    1.929814
    6.400000    3.743443    2.987084    1.841705
    6.500000    3.377599    3.449849    1.660952
    6.600000    3.101020    3.958346    1.586352
    6.700000    3.097035    4.518025    1.582314
    6.800000    3.094371    4.725927    1.512403
    6.900000    2.970089    4.867229    1.457334
    7.000000    2.998170    4.676587    1.460185
    7.100000    3.066134    4.515651    1.503219
    7.200000    2.856204    4.202231    1.389550
    7.300000    2.621166    3.744697    1.339861
    7.400000    2.521158    3.857839    1.363075
    7.500000    2.637112    3.802175    1.336198
    7.600000    2.713842    3.749286    1.346072
    7.700000    2.492828    3.741193    1.362037
    7.800000    2.349251    3.359161    1.435952
    7.900000    2.182262    2.840902    1.503344
    8.000000    2.054094    2.461697    1.429005
    8.100000    2.173487    2.341688    1.402035
    8.200000    2.210165    2.355393    1.490473
    8.300000    2.038069    2.180882    1.495425
    8.400000    1.951338    2.012792    1.525598
    8.500000    1.954373    2.109347    1.643336
    8.600000    1.844170    2.141548    1.718320
    8.700000    1.726071    2.130923    1.708188
```

### At 300 K, pattern 1, reversed

The least gap on the mesh is 4.0469 eV. VASP printed these diagonal components:

```
  frequency dependent IMAGINARY DIELECTRIC FUNCTION (independent particle, no local field effects) density-density
     E(ev)      X         Y         Z
    3.500000    0.000000    0.000000    0.000000
    3.600000    0.000000    0.000000    0.000000
    3.700000    0.000000    0.000000    0.000000
    3.800000    0.000049    0.000006    0.000026
    3.900000    0.003885    0.000490    0.002113
    4.000000    0.048902    0.006568    0.027627
    4.100000    0.101469    0.018496    0.071737
    4.200000    0.060847    0.045332    0.233579
    4.300000    0.118262    0.214522    1.230168
    4.400000    0.262297    0.381991    2.419163
    4.500000    0.406527    0.423140    2.955434
    4.600000    0.407769    0.362519    2.639303
    4.700000    0.499374    0.337732    2.792708
    4.800000    0.743859    0.454674    3.986825
    4.900000    0.954446    0.476868    4.829519
    5.000000    1.177506    0.443632    4.280965
    5.100000    1.140721    0.419239    3.772180
    5.200000    1.103725    0.487156    3.702093
    5.300000    1.362908    0.533253    3.436896
    5.400000    1.997808    0.553976    3.843863
    5.500000    2.346169    0.620241    4.164264
    5.600000    2.786795    0.772461    4.251515
    5.700000    3.355336    0.950389    3.467479
    5.800000    3.441848    1.156486    2.736724
    5.900000    3.470480    1.522671    2.366751
    6.000000    3.576809    1.851161    2.062261
    6.100000    3.735593    2.101304    1.905627
    6.200000    3.894885    2.218087    1.887774
    6.300000    3.652572    2.196538    1.899535
    6.400000    3.393826    2.325311    1.721291
    6.500000    3.143254    2.846674    1.613560
    6.600000    2.804849    3.480603    1.449379
    6.700000    2.613336    4.146869    1.320249
    6.800000    2.534484    4.515108    1.217144
    6.900000    2.440817    4.385699    1.161937
    7.000000    2.558043    4.482728    1.256011
    7.100000    2.818175    4.773125    1.409052
    7.200000    2.924629    4.921165    1.577113
    7.300000    2.949133    5.085266    1.715857
    7.400000    2.620816    5.065848    1.637514
    7.500000    2.125668    4.625705    1.492564
    7.600000    1.782540    4.237790    1.452477
    7.700000    1.748570    3.720351    1.394304
    7.800000    2.099509    3.101502    1.325523
    7.900000    2.430833    2.844310    1.366814
    8.000000    2.203641    2.595224    1.443021
    8.100000    2.077677    2.418498    1.532371
    8.200000    2.162363    2.287696    1.492014
    8.300000    2.232374    2.093966    1.524458
    8.400000    2.354109    2.032807    1.641152
    8.500000    2.231790    2.031011    1.734028
    8.600000    2.009307    2.091777    1.705110
    8.700000    1.837608    1.935191    1.544149
```

### At 300 K, pattern 2, forward

The least gap on the mesh is 4.1701 eV. VASP printed these diagonal components:

```
  frequency dependent IMAGINARY DIELECTRIC FUNCTION (independent particle, no local field effects) density-density
     E(ev)      X         Y         Z
    3.500000    0.000000    0.000000    0.000000
    3.600000    0.000000    0.000000    0.000000
    3.700000    0.000000    0.000000    0.000000
    3.800000    0.000000    0.000000    0.000000
    3.900000    0.000001    0.000003    0.000016
    4.000000    0.000119    0.000353    0.001775
    4.100000    0.004760    0.009080    0.040988
    4.200000    0.053265    0.064282    0.263847
    4.300000    0.155808    0.137646    0.602833
    4.400000    0.222294    0.160779    0.922427
    4.500000    0.275900    0.200644    1.386457
    4.600000    0.455467    0.338518    2.501421
    4.700000    0.806611    0.521291    4.640741
    4.800000    1.055226    0.474491    5.341110
    4.900000    1.014745    0.381967    4.708055
    5.000000    0.951256    0.345224    4.026713
    5.100000    1.320510    0.362508    4.552404
    5.200000    1.553757    0.374568    4.936056
    5.300000    1.613549    0.416204    4.662025
    5.400000    1.719225    0.481666    4.077148
    5.500000    2.180922    0.594152    3.630199
    5.600000    2.611141    0.719706    3.184699
    5.700000    2.855095    0.901794    2.650280
    5.800000    3.432296    1.102843    2.120206
    5.900000    4.091986    1.361514    1.839024
    6.000000    3.869591    1.571642    2.107395
    6.100000    3.532206    1.850617    2.314734
    6.200000    3.522966    2.096198    2.207251
    6.300000    3.480260    2.111390    2.141452
    6.400000    3.147489    2.341839    1.917134
    6.500000    3.103641    2.882325    1.591823
    6.600000    3.021948    3.302416    1.479741
    6.700000    2.827808    3.638801    1.432966
    6.800000    2.955326    4.145504    1.426597
    6.900000    2.833639    4.553178    1.408043
    7.000000    2.870275    4.499065    1.353235
    7.100000    2.978368    4.427952    1.376518
    7.200000    2.957243    4.656768    1.483207
    7.300000    2.937366    4.868928    1.520675
    7.400000    2.529466    4.654466    1.381417
    7.500000    2.222562    4.025233    1.219409
    7.600000    2.186121    3.810315    1.272320
    7.700000    2.124926    3.360954    1.327084
    7.800000    1.981315    3.269992    1.333311
    7.900000    1.911842    3.433422    1.394738
    8.000000    1.808800    3.109859    1.460441
    8.100000    1.763621    2.692100    1.425523
    8.200000    1.874014    2.560587    1.443150
    8.300000    1.987492    2.617147    1.507195
    8.400000    2.084429    2.454418    1.513068
    8.500000    2.079915    2.207837    1.501566
    8.600000    1.968704    1.961636    1.513279
    8.700000    1.816821    1.820649    1.542220
```

### At 300 K, pattern 2, reversed

The least gap on the mesh is 4.1489 eV. VASP printed these diagonal components:

```
  frequency dependent IMAGINARY DIELECTRIC FUNCTION (independent particle, no local field effects) density-density
     E(ev)      X         Y         Z
    3.500000    0.000000    0.000000    0.000000
    3.600000    0.000000    0.000000    0.000000
    3.700000    0.000000    0.000000    0.000000
    3.800000    0.000000    0.000000    0.000001
    3.900000    0.000073    0.000068    0.000558
    4.000000    0.004676    0.004276    0.035372
    4.100000    0.052475    0.045518    0.371865
    4.200000    0.141331    0.111643    0.809545
    4.300000    0.123726    0.097278    0.498989
    4.400000    0.087122    0.078918    0.370036
    4.500000    0.208127    0.168732    1.129663
    4.600000    0.337168    0.246084    2.175307
    4.700000    0.336021    0.281397    2.829256
    4.800000    0.430705    0.321012    3.318794
    4.900000    0.652870    0.382874    4.334332
    5.000000    1.032060    0.418841    5.578877
    5.100000    1.139229    0.445825    5.680911
    5.200000    1.180835    0.498843    5.671278
    5.300000    1.404107    0.531888    4.904732
    5.400000    1.638268    0.597342    3.753216
    5.500000    2.085982    0.760639    3.576609
    5.600000    2.615217    0.963549    3.340900
    5.700000    2.861618    1.231821    2.810707
    5.800000    3.015386    1.654598    2.468246
    5.900000    3.335660    1.959111    2.315547
    6.000000    3.780187    2.342482    2.216039
    6.100000    3.859270    2.691724    2.029392
    6.200000    3.588271    2.947754    1.779872
    6.300000    3.445061    3.460237    1.584694
    6.400000    3.338844    4.086853    1.628467
    6.500000    3.363970    4.392754    1.517238
    6.600000    3.328770    4.469901    1.371318
    6.700000    3.140827    4.808008    1.389840
    6.800000    2.793334    4.718279    1.474080
    6.900000    2.707642    4.642772    1.573123
    7.000000    2.673731    4.379200    1.550360
    7.100000    2.523491    4.063986    1.594180
    7.200000    2.455383    4.152539    1.627383
    7.300000    2.354597    4.073268    1.508362
    7.400000    2.388144    3.987741    1.430031
    7.500000    2.465317    3.947966    1.373362
    7.600000    2.241237    3.245909    1.389712
    7.700000    2.044523    3.008623    1.487624
    7.800000    2.079202    2.938526    1.525699
    7.900000    2.176938    2.796538    1.549843
    8.000000    2.290816    2.534868    1.579621
    8.100000    2.398059    2.262527    1.638535
    8.200000    2.387982    2.153669    1.605133
    8.300000    2.242384    2.154071    1.594172
    8.400000    2.187157    2.142554    1.630493
    8.500000    2.217461    2.043920    1.637634
    8.600000    2.202613    2.043064    1.688554
    8.700000    2.112953    1.972210    1.591785
```

### The onset and the weight

VASP's data file has the same curves more finely. Averaged over the three directions, over steps of 0.02 eV, and over each pair of arrangements, they are:

```
E (eV), at rest, pattern 1, pattern 2
3.84 0.0000 0.0001 0.0000
3.86 0.0000 0.0003 0.0000
3.88 0.0000 0.0007 0.0000
3.90 0.0000 0.0015 0.0001
3.92 0.0000 0.0031 0.0003
3.94 0.0000 0.0058 0.0008
3.96 0.0000 0.0103 0.0019
3.98 0.0000 0.0174 0.0040
4.00 0.0000 0.0279 0.0079
4.02 0.0000 0.0425 0.0146
4.04 0.0000 0.0621 0.0252
4.06 0.0000 0.0869 0.0406
4.08 0.0000 0.1172 0.0615
4.10 0.0000 0.1525 0.0877
4.12 0.0000 0.1916 0.1183
4.14 0.0000 0.2328 0.1514
4.16 0.0000 0.2738 0.1845
4.18 0.0000 0.3128 0.2149
4.20 0.0000 0.3483 0.2402
4.22 0.0000 0.3803 0.2587
4.24 0.0000 0.4099 0.2698
4.26 0.0000 0.4392 0.2739
4.28 0.0000 0.4702 0.2729
4.30 0.0000 0.5042 0.2694
4.32 0.0000 0.5418 0.2665
4.34 0.0000 0.5820 0.2668
4.36 0.0000 0.6240 0.2727
4.38 0.0000 0.6668 0.2858
4.40 0.0000 0.7100 0.3075
4.42 0.0000 0.7540 0.3388
4.44 0.0000 0.7992 0.3802
4.46 0.0000 0.8449 0.4317
4.48 0.0000 0.8888 0.4927
4.50 0.0000 0.9270 0.5620
4.52 0.0000 0.9549 0.6383
4.54 0.0001 0.9691 0.7208
4.56 0.0002 0.9689 0.8097
4.58 0.0007 0.9579 0.9056
4.60 0.0019 0.9436 1.0095
4.62 0.0049 0.9351 1.1210
4.64 0.0118 0.9412 1.2381
4.66 0.0265 0.9678 1.3559
4.68 0.0554 1.0165 1.4681
4.70 0.1086 1.0847 1.5681
4.72 0.1994 1.1662 1.6510
4.74 0.3439 1.2532 1.7152
4.76 0.5580 1.3383 1.7625
4.78 0.8525 1.4162 1.7970
4.80 1.2284 1.4847 1.8233
4.82 1.6709 1.5449 1.8447
4.84 2.1474 1.5995 1.8633
4.86 2.6102 1.6509 1.8800
4.88 3.0041 1.6997 1.8958
4.90 3.2797 1.7439 1.9127
4.92 3.4053 1.7805 1.9327
4.94 3.3767 1.8081 1.9576
4.96 3.2176 1.8285 1.9878
4.98 2.9725 1.8470 2.0222
5.00 2.6949 1.8707 2.0589
5.02 2.4324 1.9055 2.0963
5.04 2.2181 1.9532 2.1339
5.06 2.0665 2.0106 2.1720
5.08 1.9767 2.0702 2.2110
5.10 1.9382 2.1228 2.2501
5.12 1.9376 2.1593 2.2875
5.14 1.9630 2.1732 2.3203
5.16 2.0046 2.1619 2.3457
5.18 2.0555 2.1269 2.3620
5.20 2.1098 2.0744 2.3686
5.22 2.1627 2.0140 2.3656
5.24 2.2095 1.9571 2.3530
5.26 2.2454 1.9143 2.3304
5.28 2.2647 1.8930 2.2975
5.30 2.2622 1.8955 2.2549
5.32 2.2348 1.9194 2.2054
5.34 2.1843 1.9584 2.1535
5.36 2.1178 2.0057 2.1057
5.38 2.0465 2.0552 2.0681
5.40 1.9818 2.1033 2.0456
5.42 1.9302 2.1487 2.0401
5.44 1.8919 2.1913 2.0507
5.46 1.8613 2.2310 2.0738
5.48 1.8322 2.2678 2.1046
5.50 1.8033 2.3016 2.1380
5.52 1.7814 2.3330 2.1698
5.54 1.7804 2.3635 2.1971
5.56 1.8167 2.3944 2.2180
5.58 1.9024 2.4263 2.2319
5.60 2.0407 2.4579 2.2388
5.62 2.2246 2.4863 2.2395
5.64 2.4396 2.5082 2.2354
5.66 2.6679 2.5213 2.2287
5.68 2.8932 2.5251 2.2223
5.70 3.1017 2.5211 2.2189
5.72 3.2822 2.5119 2.2212
5.74 3.4247 2.4999 2.2305
5.76 3.5199 2.4868 2.2472
5.78 3.5599 2.4737 2.2704
5.80 3.5407 2.4614 2.2992
5.82 3.4628 2.4514 2.3320
5.84 3.3319 2.4459 2.3678
5.86 3.1586 2.4465 2.4056
5.88 2.9572 2.4538 2.4446
5.90 2.7456 2.4665 2.4838
5.92 2.5449 2.4816 2.5221
5.94 2.3778 2.4957 2.5584
5.96 2.2649 2.5065 2.5918
5.98 2.2201 2.5136 2.6217
6.00 2.2467 2.5187 2.6476
6.02 2.3345 2.5251 2.6695
6.04 2.4625 2.5360 2.6872
6.06 2.6038 2.5535 2.7005
6.08 2.7325 2.5783 2.7091
6.10 2.8315 2.6096 2.7127
6.12 2.8954 2.6456 2.7117
6.14 2.9308 2.6839 2.7072
6.16 2.9513 2.7216 2.7010
6.18 2.9712 2.7556 2.6949
6.20 2.9989 2.7825 2.6906
6.22 3.0335 2.7996 2.6887
6.24 3.0649 2.8050 2.6896
6.26 3.0782 2.7990 2.6927
6.28 3.0595 2.7834 2.6976
6.30 3.0010 2.7617 2.7039
6.32 2.9036 2.7377 2.7111
6.34 2.7770 2.7148 2.7189
6.36 2.6369 2.6952 2.7268
6.38 2.5013 2.6798 2.7348
6.40 2.3861 2.6691 2.7435
6.42 2.3015 2.6630 2.7536
6.44 2.2504 2.6619 2.7657
6.46 2.2279 2.6653 2.7797
6.48 2.2243 2.6726 2.7946
6.50 2.2283 2.6820 2.8084
6.52 2.2309 2.6916 2.8195
6.54 2.2270 2.7002 2.8265
6.56 2.2161 2.7081 2.8293
6.58 2.2002 2.7172 2.8295
6.60 2.1821 2.7305 2.8291
6.62 2.1642 2.7505 2.8308
6.64 2.1480 2.7779 2.8361
6.66 2.1342 2.8111 2.8457
6.68 2.1248 2.8464 2.8586
6.70 2.1242 2.8792 2.8730
6.72 2.1412 2.9059 2.8867
6.74 2.1878 2.9243 2.8980
6.76 2.2763 2.9341 2.9065
6.78 2.4139 2.9364 2.9130
6.80 2.5985 2.9330 2.9189
6.82 2.8161 2.9254 2.9256
6.84 3.0440 2.9151 2.9334
6.86 3.2566 2.9033 2.9417
6.88 3.4319 2.8914 2.9489
6.90 3.5560 2.8807 2.9527
6.92 3.6237 2.8733 2.9513
6.94 3.6375 2.8710 2.9435
6.96 3.6053 2.8753 2.9291
6.98 3.5380 2.8870 2.9097
7.00 3.4492 2.9056 2.8877
7.02 3.3534 2.9293 2.8659
7.04 3.2643 2.9551 2.8474
7.06 3.1923 2.9798 2.8342
7.08 3.1427 3.0002 2.8276
7.10 3.1142 3.0137 2.8278
7.12 3.1000 3.0192 2.8343
7.14 3.0897 3.0169 2.8459
7.16 3.0734 3.0081 2.8604
7.18 3.0449 2.9945 2.8754
7.20 3.0044 2.9784 2.8885
7.22 2.9576 2.9616 2.8974
7.24 2.9133 2.9456 2.9010
7.26 2.8797 2.9314 2.8987
7.28 2.8605 2.9193 2.8906
7.30 2.8545 2.9094 2.8769
7.32 2.8557 2.9006 2.8573
7.34 2.8570 2.8915 2.8319
7.36 2.8525 2.8803 2.8012
7.38 2.8402 2.8649 2.7661
7.40 2.8207 2.8440 2.7285
7.42 2.7964 2.8169 2.6902
7.44 2.7693 2.7839 2.6526
7.46 2.7397 2.7468 2.6158
7.48 2.7070 2.7079 2.5793
7.50 2.6712 2.6702 2.5423
7.52 2.6340 2.6360 2.5043
7.54 2.5994 2.6071 2.4658
7.56 2.5726 2.5835 2.4278
7.58 2.5585 2.5643 2.3916
7.60 2.5598 2.5469 2.3578
7.62 2.5762 2.5286 2.3266
7.64 2.6049 2.5065 2.2980
7.66 2.6402 2.4789 2.2715
7.68 2.6747 2.4461 2.2472
7.70 2.6994 2.4099 2.2258
7.72 2.7043 2.3735 2.2082
7.74 2.6806 2.3406 2.1953
7.76 2.6236 2.3135 2.1878
7.78 2.5351 2.2932 2.1857
7.80 2.4237 2.2787 2.1882
7.82 2.3029 2.2673 2.1941
7.84 2.1863 2.2558 2.2014
7.86 2.0835 2.2409 2.2079
7.88 1.9972 2.2207 2.2114
7.90 1.9246 2.1944 2.2102
7.92 1.8602 2.1630 2.2033
7.94 1.8007 2.1284 2.1908
7.96 1.7465 2.0933 2.1735
7.98 1.7023 2.0602 2.1529
8.00 1.6742 2.0315 2.1307
8.02 1.6666 2.0091 2.1081
8.04 1.6808 1.9940 2.0861
8.06 1.7146 1.9866 2.0653
8.08 1.7641 1.9862 2.0464
8.10 1.8248 1.9911 2.0303
8.12 1.8931 1.9986 2.0177
8.14 1.9656 2.0055 2.0091
8.16 2.0394 2.0090 2.0045
8.18 2.1115 2.0072 2.0031
8.20 2.1790 1.9994 2.0042
8.22 2.2400 1.9865 2.0066
8.24 2.2936 1.9707 2.0096
8.26 2.3392 1.9542 2.0126
8.28 2.3756 1.9395 2.0152
8.30 2.3998 1.9278 2.0170
8.32 2.4079 1.9199 2.0178
8.34 2.3966 1.9157 2.0172
8.36 2.3655 1.9147 2.0145
8.38 2.3183 1.9162 2.0095
8.40 2.2623 1.9197 2.0019
8.42 2.2057 1.9248 1.9919
8.44 2.1550 1.9310 1.9805
8.46 2.1128 1.9380 1.9687
8.48 2.0781 1.9449 1.9578
8.50 2.0477 1.9505 1.9481
8.52 2.0188 1.9533 1.9395
8.54 1.9903 1.9520 1.9309
8.56 1.9635 1.9456 1.9214
8.58 1.9412 1.9341 1.9099
8.60 1.9262 1.9182 1.8962
8.62 1.9201 1.8994 1.8803
8.64 1.9226 1.8790 1.8628
8.66 1.9313 1.8579 1.8445
8.68 1.9424 1.8362 1.8265
8.70 1.9518 1.8136 1.8096
```

Each is summed from zero, a row standing for 0.01 eV on either side, and the table gives the photon energy by which the area reaches each value. Areas are used since the mesh leaves spikes in the curve itself.

| Area under ε₂ from zero (eV) | Reached at rest by (eV) | At 300 K, pattern 1 (eV) | At 300 K, pattern 2 (eV) | Shift (meV) |
| --- | --- | --- | --- | --- |
| 0.01 | 4.735 | 4.106 | 4.148 | −608 ± 21 |
| 0.03 | 4.774 | 4.187 | 4.236 | −562 ± 24 |
| 0.1 | 4.829 | 4.343 | 4.468 | −423 ± 62 |
| 0.3 | 4.903 | 4.584 | 4.685 | −268 ± 50 |
| 1 | 5.186 | 5.059 | 5.057 | −128 ± 1 |
| 3 | 6.003 | 5.942 | 5.944 | −60 ± 1 |

The area in each window, in eV, shows how the motion changes the absorption there.

| Window (eV) | At rest | At 300 K |
| --- | --- | --- |
| 3.5 to 4.0 | 0.0000 | 0.0006 ± 0.0004 |
| 4.0 to 4.5 | 0.0000 | 0.1672 ± 0.0510 |
| 4.5 to 5.0 | 0.6085 | 0.7149 ± 0.0489 |
| 5.0 to 5.5 | 1.0435 | 1.0649 ± 0.0370 |
| 5.5 to 6.0 | 1.3413 | 1.1983 ± 0.0345 |
| 6.0 to 6.5 | 1.3479 | 1.3501 ± 0.0081 |
| 6.5 to 7.0 | 1.3343 | 1.4325 ± 0.0112 |
| 7.0 to 7.5 | 1.4829 | 1.4300 ± 0.0258 |
| 7.5 to 8.0 | 1.1773 | 1.1545 ± 0.0232 |
| 8.0 to 8.5 | 1.0530 | 0.9952 ± 0.0135 |

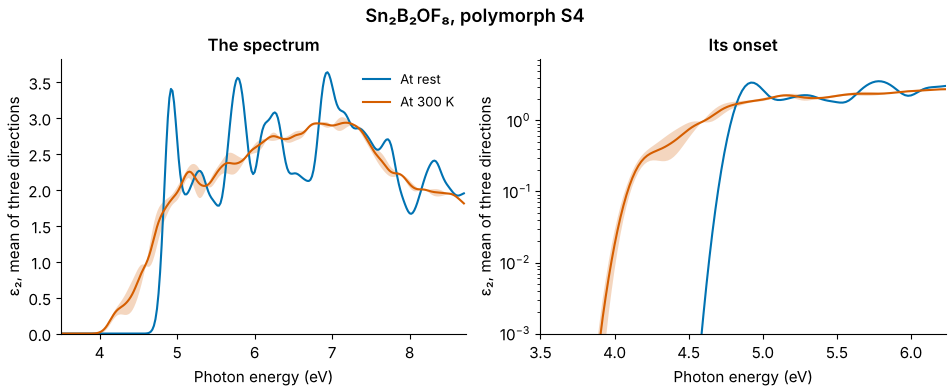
The imaginary part of the permittivity in a supercell of 130 atoms, at rest and displaced as at 300 K, on a linear and a logarithmic scale. The shading spans the two pairs of arrangements. Both curves have the same Gaussian smearing of 0.1 eV.

### Limits

The mesh's least gap at rest is 4.73 eV, against 4.70 eV at the wave vectors where the gap's shift is followed. A mesh this coarse can leave false peaks in either curve, and no finer one was tried.

The smallest areas can follow the smearing's tail and each arrangement's outermost levels, whose least gaps on the mesh are 4.10, 4.05, 4.17 and 4.15 eV. Those depend on the supercell's size, so these shifts aren't the gap's.

Electrons and holes don't interact, the gap is that of r²SCAN+rVV10, and spin–orbit coupling, thermal expansion and polar waves longer than the supercell are left out.

The bars are half the difference between two pairs of arrangements, and at least one in the last digit. They cover sampling alone, and two pairs can agree by chance.

The displacements are those of PET-MAD's harmonic phonons, and DFT's restoring work on them is 1.08 times the harmonic one.

### Wall time and hardware

VASP, r²SCAN+rVV10, self-consistent density and optical spectrum of a supercell of 130 atoms: a median of 75 min of wall time each (59 to 104 over 5 runs, to the nearest minute), on 60 virtual x86-64 CPUs of shared hosts, with one rank on each or on every other one
